# Phonon polaritons: K2Na5Li19Cu4Ag2Cl32, polymorph F2

The nominal charges in K2Na5Li19Cu4Ag2Cl32 are K +1, Na +1, Li +1, Cu +1, Ag +1 and Cl -1.

## Ordering F2-210 (P1)

It stands for 75% of the polymorph at 300 K. Its modes are its own, so what follows isn't averaged with other orderings.

The modes are from r²SCAN+rVV10, and the response to a field from r²SCAN, in our DFT code.

Light and a polar vibration of the same frequency mix into a phonon polariton. Its wave vector is k = 2πν√ε(ν), where ε(ν) is ε∞ plus each mode's S/(ν₀² − ν²). The strengths S follow from the Born charges and the modes, and are printed in the log of the infrared spectrum.

With ε∞ of 2.962, 3.026 and 2.982 along x, y and z, and without damping, these give the following. A dash marks a negative permittivity, at which no wave travels. Only the diagonal is used, which is approximate in a crystal of this low symmetry.

| cm⁻¹ | ε xx | ε yy | ε zz | k/2π along x, y, z's fields (cm⁻¹) |
| --- | --- | --- | --- | --- |
| 5.4 | 14.41 | 12.46 | 16.01 | 21 19 22 |
| 10.4 | 14.69 | 12.57 | 16.33 | 40 37 42 |
| 15.4 | 15.22 | 12.76 | 16.93 | 60 55 63 |
| 20.4 | 16.18 | 13.09 | 17.95 | 82 74 86 |
| 25.4 | 18.16 | 13.63 | 19.78 | 108 94 113 |
| 30.4 | 24.63 | 14.75 | 23.84 | 151 117 148 |
| 35.4 | 3.24 | 15.66 | 34.70 | 64 140 209 |
| 40.4 | 5.01 | 15.36 | 37.36 | 90 158 247 |
| 45.4 | -11.37 | -29.66 | -146.12 | – – – |
| 50.4 | 2.13 | 9.26 | -2.08 | 74 153 – |
| 55.4 | 6.52 | 19.91 | 9.31 | 141 247 169 |
| 60.4 | 12.01 | 5.04 | 28.11 | 209 136 320 |
| 65.4 | 10.66 | 6.28 | 5.13 | 214 164 148 |
| 70.4 | 8.65 | 15.62 | 19.61 | 207 278 312 |
| 75.4 | 9.11 | 12.57 | -0.46 | 228 267 – |
| 80.4 | 22.31 | 9.24 | 17.70 | 380 244 338 |
| 85.4 | 10.09 | 35.70 | 15.86 | 271 510 340 |
| 90.4 | 9.06 | 22.94 | 5.84 | 272 433 218 |
| 95.4 | 8.52 | 26.91 | 9.22 | 278 495 290 |
| 100.4 | 7.01 | -15.12 | -19.84 | 266 – – |
| 105.4 | 13.56 | 9.50 | 20.15 | 388 325 473 |
| 110.4 | 13.87 | 14.13 | 8.40 | 411 415 320 |
| 115.4 | 6.08 | 9.49 | -60.42 | 285 356 – |
| 120.4 | 9.48 | 39.01 | 92.57 | 371 752 1158 |
| 125.4 | 15.75 | 18.49 | 5.36 | 498 539 290 |
| 130.4 | 20.83 | 8.65 | 9.09 | 595 384 393 |
| 135.4 | 53.44 | 17.10 | 97.51 | 990 560 1337 |
| 140.4 | 25.87 | 21.66 | 8.61 | 714 653 412 |
| 145.4 | 66.31 | 313.68 | 264.93 | 1184 2575 2367 |
| 150.4 | 19.04 | 31.86 | 10.90 | 656 849 497 |
| 155.4 | 29.40 | -22.69 | 15.03 | 843 – 603 |
| 160.4 | 30.09 | -74.62 | -90.72 | 880 – – |
| 165.4 | -21.91 | -8.72 | -1.03 | – – – |
| 170.4 | 0.91 | -139.58 | 0.15 | 163 – 65 |
| 175.4 | 47.65 | 10.56 | -4.82 | 1211 570 – |
| 180.4 | 4.57 | -16.08 | 0.49 | 386 – 127 |
| 185.4 | -19.74 | 4.84 | 3.97 | – 408 369 |
| 190.4 | -13.82 | -19.76 | -9.56 | – – – |
| 195.4 | 3.75 | 12.87 | 5.05 | 379 701 439 |
| 200.4 | 1.31 | -43.75 | -16.47 | 229 – – |
| 205.4 | -47.08 | -4.34 | -8.32 | – – – |
| 210.4 | 29.60 | 3.64 | 30.73 | 1145 401 1166 |
| 215.4 | -3.05 | -8.22 | 0.11 | – – 72 |
| 220.4 | -11.68 | 2.10 | 3.07 | – 319 386 |
| 225.4 | 5.24 | 13.94 | 10.15 | 516 842 718 |
| 230.4 | 64.48 | -10.92 | 13.81 | 1850 – 856 |
| 235.4 | -5.34 | -2.85 | 4.79 | – – 515 |
| 240.4 | -6.52 | -4.03 | 1.60 | – – 304 |
| 245.4 | -1.88 | 1.90 | 11.84 | – 338 844 |
| 250.4 | -2.54 | 16.28 | 70.84 | – 1010 2108 |
| 255.4 | 144.24 | 822.32 | 85.65 | 3067 7324 2364 |
| 260.4 | -4.30 | -13.33 | -4.56 | – – – |
| 265.4 | -37.34 | -2.67 | -5.09 | – – – |
| 270.4 | -2.33 | 28.40 | 11.18 | – 1441 904 |
| 275.4 | 6.88 | -4.64 | 25.59 | 723 – 1393 |
| 280.4 | -2.12 | -3.11 | -4.30 | – – – |
| 285.4 | 3.05 | -1.49 | -7.62 | 499 – – |
| 290.4 | -4.80 | -1.81 | -1.66 | – – – |
| 295.4 | -1.17 | -0.71 | 2.03 | – – 421 |
| 300.4 | -2.69 | 0.16 | 0.47 | – 121 207 |
| 305.4 | -0.85 | 3.18 | 13.94 | – 545 1140 |
| 310.4 | 0.05 | -0.14 | -6.58 | 67 – – |
| 315.4 | 1.86 | -1.31 | -1.52 | 430 – – |
| 320.4 | -4.15 | 10.54 | 7.76 | – 1040 892 |
| 325.4 | -0.02 | -1.11 | 0.05 | – – 76 |
| 330.4 | -0.81 | -0.26 | 4.59 | – – 708 |
| 335.4 | -0.72 | -0.08 | -13.76 | – – – |
| 340.4 | 0.35 | 0.91 | -2.69 | 202 325 – |
| 345.4 | 2.48 | 2.39 | -1.66 | 544 534 – |
| 350.4 | 1.79 | 5.60 | 1.24 | 469 830 390 |
| 355.4 | -1.25 | -10.14 | -4.87 | – – – |
| 360.4 | -13.76 | -18.56 | -14.42 | – – – |
| 365.4 | 0.29 | -0.54 | -0.55 | 197 – – |
| 370.4 | -0.75 | -0.01 | -0.63 | – – – |
| 375.4 | 0.22 | 0.48 | 0.51 | 175 260 267 |
| 380.4 | 0.17 | -0.39 | -2.55 | 158 – – |
| 385.4 | 0.52 | 0.43 | -0.34 | 277 252 – |
| 390.4 | 0.67 | 0.64 | 0.06 | 319 311 94 |
| 395.4 | 0.79 | 0.78 | 0.29 | 350 349 213 |
| 400.4 | 0.89 | 0.90 | 0.46 | 377 379 272 |
| 405.4 | 0.98 | 1.00 | 0.60 | 400 405 315 |
| 410.4 | 1.06 | 1.08 | 0.73 | 422 427 349 |
| 415.4 | 1.13 | 1.16 | 0.83 | 441 448 379 |
| 420.4 | 1.20 | 1.24 | 0.93 | 460 467 405 |
| 425.4 | 1.26 | 1.30 | 1.01 | 477 485 428 |
| 430.4 | 1.32 | 1.36 | 1.09 | 494 503 450 |
| 435.4 | 1.37 | 1.42 | 1.17 | 510 519 470 |
| 440.4 | 1.42 | 1.47 | 1.23 | 525 535 489 |
| 445.4 | 1.47 | 1.52 | 1.30 | 540 550 507 |
| 450.4 | 1.52 | 1.57 | 1.35 | 555 564 524 |
| 455.4 | 1.56 | 1.61 | 1.41 | 569 579 540 |
| 460.4 | 1.60 | 1.66 | 1.46 | 582 593 556 |
| 465.4 | 1.64 | 1.70 | 1.51 | 596 606 572 |
| 470.4 | 1.68 | 1.73 | 1.55 | 609 619 586 |
| 475.4 | 1.71 | 1.77 | 1.60 | 622 632 601 |
| 480.4 | 1.74 | 1.80 | 1.64 | 635 645 615 |
| 485.4 | 1.78 | 1.84 | 1.68 | 647 658 628 |

Where some of the whole tensor's principal values are negative and others positive the crystal is hyperbolic, and guides light on cones. These are the ranges over which the number of negative values stays the same, leaving out those narrower than 3 cm⁻¹:

| From (cm⁻¹) | To (cm⁻¹) | Signs |
| --- | --- | --- |
| 47 | 50 | one principal value negative |
| 233 | 236 | two negative |
| 240 | 244 | two negative |
| 245 | 249 | one principal value negative |
| 259 | 265 | two negative |
| 276 | 283 | all three negative |
| 288 | 292 | all three negative |
| 292 | 297 | two negative |
| 298 | 302 | two negative |
| 302 | 307 | one principal value negative |
| 307 | 312 | two negative |
| 315 | 318 | one principal value negative |
| 321 | 325 | all three negative |
| 326 | 332 | two negative |
| 335 | 338 | two negative |
| 338 | 346 | one principal value negative |
| 351 | 355 | two negative |
| 355 | 360 | two negative |
| 360 | 369 | two negative |
| 370 | 373 | two negative |
| 373 | 376 | one principal value negative |
| 379 | 390 | one principal value negative |

A flat face binds a surface polariton near where ε rises through −1, and a small sphere resonates where it rises through −2. Taking each axis as if it were isotropic, and leaving out crossings that lie within 1 cm⁻¹ of a mode with strength along that axis:

| Axis | ε = −1 (cm⁻¹) | ε = −2 (cm⁻¹) |
| --- | --- | --- |
| x | 35, 54, 261, 282, 296, 305, 325, 330, 348, 353, 362, 370 | 35, 261, 281, 294, 302, 323, 327 |
| y | 220, 229, 243, 254, 266, 286, 294, 310, 316, 353, 358, 363 | 220, 225, 228, 242, 284, 290, 309, 315, 324, 357, 362 |
| z | 75, 217, 228, 263, 266, 283, 291, 300, 316, 324, 348, 353, 358, 363, 382 | 228, 262, 266, 282, 290, 299, 315, 323, 341, 345, 353, 357, 361, 381 |

With a break of under 0.5 cm⁻¹ taken as none, the widest band in which ε is under −1 is 237.6–246.1 cm⁻¹ along x, 270.8–286.0 cm⁻¹ along y and 251.1–262.6 cm⁻¹ along z. Such a band can end within 1 cm⁻¹ of a mode, and so at a crossing that the table leaves out.

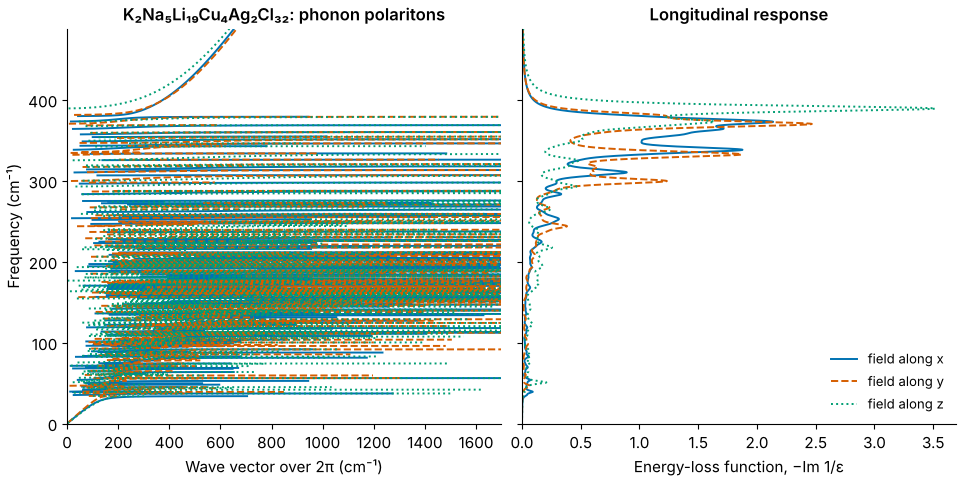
Left: the dispersion of light in ordering F2-210 (P1), without damping, for a field along each Cartesian axis. No wave travels where a curve is missing. Right: the energy-loss function with the assumed widths, which peaks at the longitudinal frequencies.

The widest ranges over which it is hyperbolic without a break, on a grid with steps of 0.08 cm⁻¹, are 325–355, 292–321 and 244–265 cm⁻¹.

## Ordering F2-1 (P1)

It stands for 25% of the polymorph at 300 K. Its modes are its own, so what follows isn't averaged with other orderings.

The modes are from r²SCAN+rVV10, and the response to a field from r²SCAN, in our DFT code.

Light and a polar vibration of the same frequency mix into a phonon polariton. Its wave vector is k = 2πν√ε(ν), where ε(ν) is ε∞ plus each mode's S/(ν₀² − ν²). The strengths S follow from the Born charges and the modes, and are printed in the log of the infrared spectrum.

With ε∞ of 2.936, 3.021 and 2.960 along x, y and z, and without damping, these give the following. A dash marks a negative permittivity, at which no wave travels. Only the diagonal is used, which is approximate in a crystal of this low symmetry.

| cm⁻¹ | ε xx | ε yy | ε zz | k/2π along x, y, z's fields (cm⁻¹) |
| --- | --- | --- | --- | --- |
| 5.4 | 14.42 | 11.73 | 11.90 | 21 18 19 |
| 10.4 | 15.09 | 11.89 | 12.08 | 40 36 36 |
| 15.4 | 16.84 | 12.29 | 12.43 | 63 54 54 |
| 20.4 | 26.97 | 14.61 | 13.43 | 106 78 75 |
| 25.4 | 27.03 | 12.11 | 14.84 | 132 88 98 |
| 30.4 | 12.07 | 12.32 | 55.12 | 106 107 226 |
| 35.4 | 9.28 | 29.66 | 13.06 | 108 193 128 |
| 40.4 | 16.92 | 9.41 | 13.48 | 166 124 148 |
| 45.4 | 6.90 | 11.30 | 17.80 | 119 153 192 |
| 50.4 | 16.81 | 11.13 | 12.80 | 207 168 180 |
| 55.4 | 7.83 | 11.20 | 8.43 | 155 185 161 |
| 60.4 | 12.63 | 13.15 | 12.64 | 215 219 215 |
| 65.4 | 11.75 | 10.87 | 25.45 | 224 216 330 |
| 70.4 | 8.83 | 13.59 | 5.85 | 209 260 170 |
| 75.4 | 15.71 | 13.19 | 18.78 | 299 274 327 |
| 80.4 | 10.43 | 12.52 | 7.63 | 260 284 222 |
| 85.4 | 135.89 | 13.93 | 7.71 | 996 319 237 |
| 90.4 | 55.42 | 18.02 | 19.27 | 673 384 397 |
| 95.4 | 37.26 | 61.63 | 25.01 | 582 749 477 |
| 100.4 | 23.54 | 61.30 | 78.18 | 487 786 888 |
| 105.4 | 7.56 | 11.78 | 11.98 | 290 362 365 |
| 110.4 | 10.83 | -34.59 | -15.49 | 363 – – |
| 115.4 | 17.64 | 26.30 | 9.18 | 485 592 350 |
| 120.4 | -79.70 | 15.27 | -59.04 | – 471 – |
| 125.4 | 7.04 | 18.98 | 5.81 | 333 546 302 |
| 130.4 | 11.98 | 22.66 | 8.50 | 451 621 380 |
| 135.4 | 12.81 | 5.68 | 38.77 | 485 323 843 |
| 140.4 | 10.23 | -3.47 | 13.88 | 449 – 523 |
| 145.4 | 15.02 | 22.13 | 29.37 | 564 684 788 |
| 150.4 | 23.71 | 45.20 | -7.77 | 732 1011 – |
| 155.4 | 8.91 | 15.35 | -2.61 | 464 609 – |
| 160.4 | 3.03 | 44.90 | -49.80 | 279 1075 – |
| 165.4 | 27.63 | 32.19 | -3.47 | 869 938 – |
| 170.4 | 27.18 | 8.75 | 4.67 | 888 504 368 |
| 175.4 | 43.97 | -3.87 | -16.47 | 1163 – – |
| 180.4 | -23.92 | -59.01 | -21.27 | – – – |
| 185.4 | -18.95 | -34.30 | -11.44 | – – – |
| 190.4 | 34.15 | 0.31 | 26.68 | 1113 106 983 |
| 195.4 | 88.28 | 236.13 | 19106.89 | 1836 3003 27010 |
| 200.4 | -2.16 | -3.47 | 3.78 | – – 390 |
| 205.4 | -4.52 | -5.31 | 0.64 | – – 164 |
| 210.4 | -6.67 | -3.58 | 3.71 | – – 405 |
| 215.4 | -1.78 | -8.33 | -7.76 | – – – |
| 220.4 | -16.05 | -68.89 | -13.21 | – – – |
| 225.4 | -17.20 | -4.71 | -1.80 | – – – |
| 230.4 | -12.62 | -15.38 | -2.04 | – – – |
| 235.4 | -11.08 | -6.99 | -0.61 | – – – |
| 240.4 | -11.54 | -5.97 | -4.02 | – – – |
| 245.4 | -1.00 | -3.36 | 1.83 | – – 332 |
| 250.4 | 7.40 | -7.34 | -41.46 | 681 – – |
| 255.4 | -3.62 | 5.87 | -0.02 | – 619 – |
| 260.4 | -6.36 | -5.34 | 3.27 | – – 471 |
| 265.4 | -1.74 | -3.51 | -3.22 | – – – |
| 270.4 | 6.03 | -3.89 | 3.29 | 664 – 491 |
| 275.4 | -3.86 | -4.31 | 6.23 | – – 688 |
| 280.4 | -62.25 | -11.16 | -100.14 | – – – |
| 285.4 | -0.01 | -1.77 | 6.66 | – – 737 |
| 290.4 | -8.06 | -4.34 | -14.33 | – – – |
| 295.4 | -2.07 | -0.45 | -3.55 | – – – |
| 300.4 | -5.89 | -3.07 | -3.60 | – – – |
| 305.4 | -5.62 | -3.68 | 0.12 | – – 107 |
| 310.4 | -2.42 | -1.66 | 1.99 | – – 438 |
| 315.4 | -2.33 | -1.40 | 3.75 | – – 611 |
| 320.4 | -1.02 | -0.42 | 13.01 | – – 1156 |
| 325.4 | -0.13 | 0.07 | -9.41 | – 88 – |
| 330.4 | 9.52 | -1.40 | 1.93 | 1019 – 459 |
| 335.4 | -1.89 | -0.83 | -102.90 | – – – |
| 340.4 | -0.70 | -0.05 | -0.70 | – – – |
| 345.4 | 2.14 | 1.75 | 13.00 | 505 457 1245 |
| 350.4 | 0.22 | 0.61 | -1.24 | 164 275 – |
| 355.4 | -0.28 | 0.01 | -6.24 | – 35 – |
| 360.4 | 0.12 | 0.39 | 1.17 | 126 224 389 |
| 365.4 | 0.09 | 0.66 | -1.57 | 108 297 – |
| 370.4 | 0.26 | 0.61 | -2.28 | 189 290 – |
| 375.4 | 0.42 | 0.78 | -1.10 | 243 332 – |
| 380.4 | 0.61 | 1.27 | 0.40 | 297 430 240 |
| 385.4 | 0.63 | 0.80 | -0.66 | 305 344 – |
| 390.4 | 0.73 | 0.94 | -0.25 | 335 378 – |
| 395.4 | 0.83 | 1.03 | 0.01 | 360 402 48 |
| 400.4 | 0.91 | 1.11 | 0.22 | 382 422 186 |
| 405.4 | 0.99 | 1.18 | 0.38 | 403 441 251 |
| 410.4 | 1.06 | 1.25 | 0.53 | 423 458 298 |
| 415.4 | 1.13 | 1.31 | 0.65 | 441 475 336 |
| 420.4 | 1.19 | 1.36 | 0.77 | 458 491 368 |
| 425.4 | 1.25 | 1.42 | 0.87 | 475 507 396 |
| 430.4 | 1.30 | 1.47 | 0.96 | 491 521 421 |
| 435.4 | 1.36 | 1.52 | 1.04 | 507 536 445 |
| 440.4 | 1.40 | 1.56 | 1.12 | 522 550 466 |
| 445.4 | 1.45 | 1.60 | 1.19 | 537 564 486 |
| 450.4 | 1.50 | 1.64 | 1.26 | 551 577 505 |
| 455.4 | 1.54 | 1.68 | 1.32 | 565 590 523 |
| 460.4 | 1.58 | 1.72 | 1.37 | 578 603 540 |
| 465.4 | 1.62 | 1.75 | 1.43 | 592 616 556 |
| 470.4 | 1.65 | 1.79 | 1.48 | 605 629 572 |
| 475.4 | 1.69 | 1.82 | 1.53 | 617 641 587 |
| 480.4 | 1.72 | 1.85 | 1.57 | 630 653 602 |
| 485.4 | 1.75 | 1.88 | 1.61 | 642 665 616 |
| 490.4 | 1.78 | 1.91 | 1.65 | 655 677 630 |

Where some of the whole tensor's principal values are negative and others positive the crystal is hyperbolic, and guides light on cones. These are the ranges over which the number of negative values stays the same, leaving out those narrower than 3 cm⁻¹:

| From (cm⁻¹) | To (cm⁻¹) | Signs |
| --- | --- | --- |
| 234 | 238 | two negative |
| 259 | 263 | two negative |
| 283 | 287 | two negative |
| 289 | 295 | all three negative |
| 303 | 314 | two negative |
| 314 | 323 | two negative |
| 331 | 335 | two negative |
| 335 | 340 | all three negative |
| 346 | 350 | two negative |
| 354 | 358 | two negative |
| 358 | 363 | one principal value negative |
| 367 | 380 | one principal value negative |
| 381 | 395 | one principal value negative |

A flat face binds a surface polariton near where ε rises through −1, and a small sphere resonates where it rises through −2. Taking each axis as if it were isotropic, and leaving out crossings that lie within 1 cm⁻¹ of a mode with strength along that axis:

| Axis | ε = −1 (cm⁻¹) | ε = −2 (cm⁻¹) |
| --- | --- | --- |
| x | 29, 206, 245, 249, 266, 273, 276, 285, 297, 321, 338, 347 | 29, 206, 245, 249, 265, 273, 284, 296, 312, 316 |
| y | 267, 273, 277, 286, 294, 313, 317, 332 | 249, 262, 267, 273, 276, 285, 292, 309 |
| z | 77, 181, 231, 253, 259, 266, 283, 299, 340, 344, 358, 366, 376, 384 | 181, 186, 253, 259, 266, 298, 340, 344, 350, 357, 365, 371 |

With a break of under 0.5 cm⁻¹ taken as none, the widest band in which ε is under −1 is 303.0–313.6 cm⁻¹ along x, 228.5–242.9 cm⁻¹ along y and 288.2–298.9 cm⁻¹ along z. Such a band can end within 1 cm⁻¹ of a mode, and so at a crossing that the table leaves out.

Along y the end at 242.9 cm⁻¹ is only a weak mode's break. With breaks of under 2 cm⁻¹ passed over, as a little damping would close them, the band goes on to 252.4 cm⁻¹.

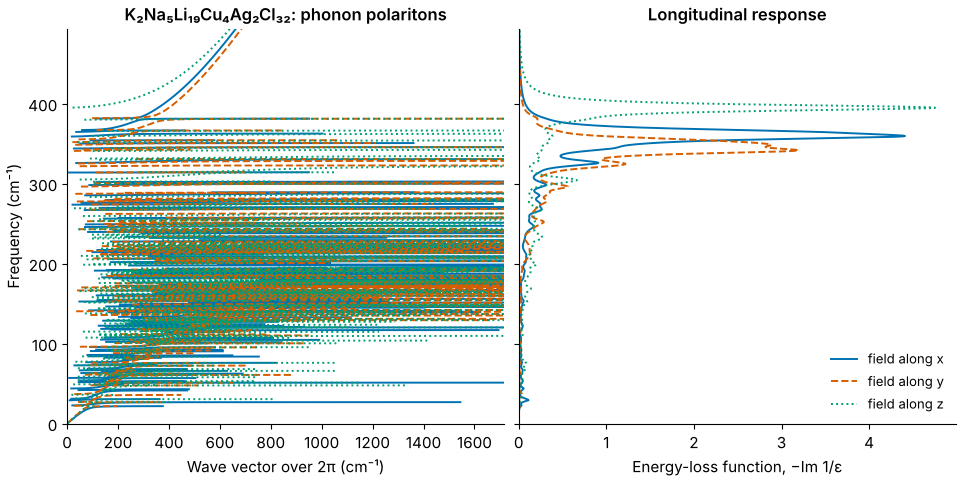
Left: the dispersion of light in ordering F2-1 (P1), without damping, for a field along each Cartesian axis. No wave travels where a curve is missing. Right: the energy-loss function with the assumed widths, which peaks at the longitudinal frequencies.

The widest ranges over which it is hyperbolic without a break, on a grid with steps of 0.08 cm⁻¹, are 295–323, 340–366 and 265–280 cm⁻¹.
